# The search for the structures of BaSrHgPbO4

The nominal charges in BaSrHgPbO4 are Ba +2, Sr +2, Hg +2, Pb +2 and O -2. A search relaxed 30767 starts, in cells of up to 64 atoms, and found 2731 distinct states, numbered from the lowest. These energies come from a learned interatomic potential, not from DFT, and are for static structures at zero pressure. They are in meV per atom above the lowest state. A structure is given by its space group, its conventional cell in Å and degrees, and one atom of each site, with its Wyckoff position and fractional coordinates. Wave vectors and meshes refer to the primitive cell that was calculated, which isn't always the one printed. An atom's neighbours are those within 1.2 times the distance of its nearest, with each distance scaled by the two atoms' covalent radii, and any within the sum of those radii.

## The course of the search

Of the states, 37 lie within 5 meV/atom of the lowest, 164 within 10, 390 within 25, 1131 within 50 and 2164 within 100. After the first search, 3 more lineages each began from starts of their own, and then all were merged. Before the merger the first search ended at 0.0 meV/atom, and the others at 0.0, 0.0 and 0.0. Of the single starts from known types or random cells, 98 relaxed straight to the lowest state, or were merged with one that did; a search can also get there by changing other states. Within 50 meV/atom of it, starts reached 1126 states, 864 of them only once and 39 twice. By the Chao1 estimate about 9320 more in that range were missed.

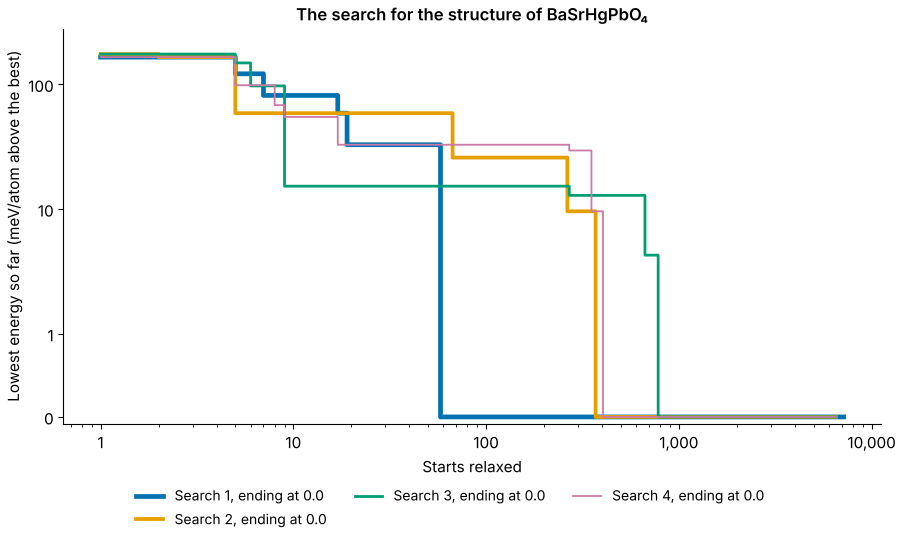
The lowest energy against the number of starts in 4 independent searches, which ended at 0.0, 0.0, 0.0 and 0.0 meV/atom above the lowest state. They were then merged, and 3,960 more starts, not shown, found nothing lower. The energy axis is linear up to 1 meV/atom and logarithmic above.

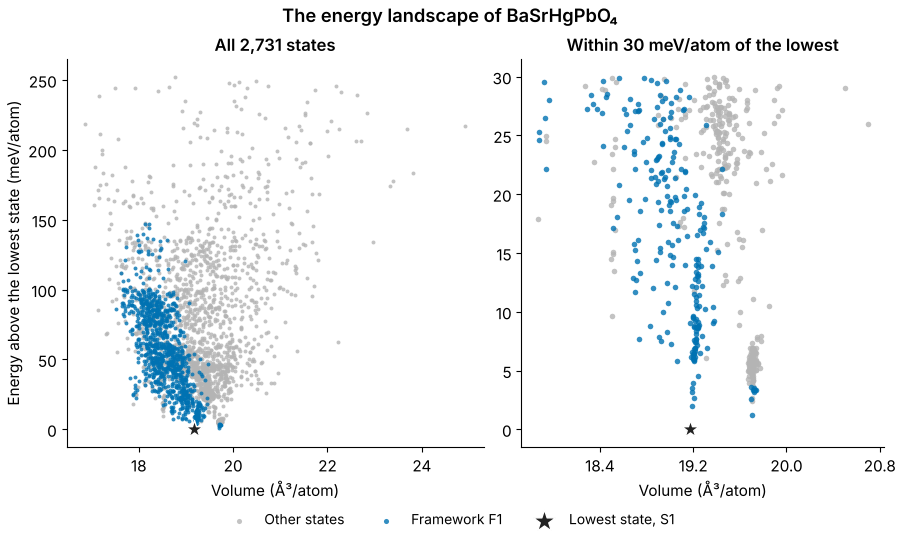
The energy and volume of the 2,731 states that the search relaxed fully, of which 545 lie within 30 meV/atom of the lowest. The lowest, S1, has space group Cm and 19.17 Å³/atom. Only the lower starts were followed to the end, so high states are under-counted. A framework's colour marks any state that loosely matches its geometry, in a cell of any size.

## The low-lying structures

S1, with 8 atoms in the cell that was calculated:
Cm; a 13.862, b 3.792, c 6.271, α 90.0, β 111.5, γ 90.0
Ba 2a 0.863 0.500 0.058
Sr 2a 0.627 0.500 0.223
Hg 2a 0.628 0.000 0.710
Pb 2a 0.880 0.000 0.571
O 2a 0.554 0.000 0.375
O 2a 0.707 0.000 0.046
O 2a 0.953 0.000 0.930
O 2a 0.788 0.500 0.587
Ba has 6 O at 2.56–2.86 Å; Sr has 6 O at 2.43–2.63 Å; Hg has 2 O at 1.97–1.99 Å; Pb has 3 O at 2.10–2.31 Å.
Volume 19.17 Å³/atom. Energy 0.0 meV/atom.
By those neighbours, the Ba polyhedra share edges with one another and form chains; the Sr polyhedra share edges with one another and form chains; no two Hg share an anion; the Pb polyhedra share corners with one another and form chains. All the bonds between cations and anions together form a three-dimensional network.

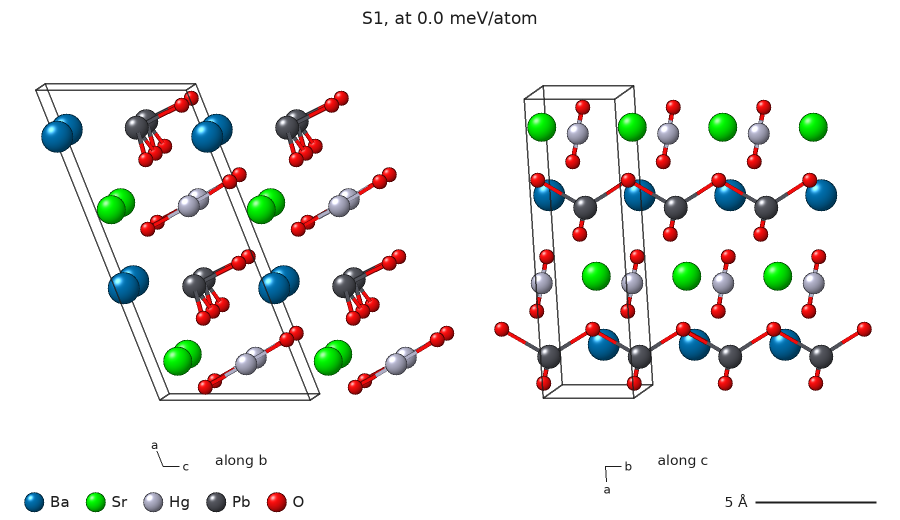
S1, at 0.0 meV/atom, seen along b (left) and along c (right), with its conventional cell outlined. The bonds of Ba and Sr are left out.

S2, with 16 atoms in the cell that was calculated:
P-1; a 7.160, b 7.417, c 7.497, α 62.7, β 63.2, γ 80.0
Ba 2i 0.760 0.915 0.530
Sr 2i 0.239 0.600 0.985
Hg 2i 0.774 0.896 0.036
Pb 2i 0.229 0.576 0.469
O 2i 0.937 0.757 0.840
O 2i 0.996 0.312 0.689
O 2i 0.404 0.445 0.250
O 2i 0.619 0.038 0.226
Ba has 6 O at 2.55–2.92 Å; Sr has 6 O at 2.43–2.70 Å; Hg has 2 O at 1.98–2.00 Å; Pb has 3 O at 2.10–2.25 Å.
Volume 19.71 Å³/atom. Energy +1.2 meV/atom.
By those neighbours, the Ba polyhedra share edges with one another and form chains; the Sr polyhedra share edges with one another and form chains; no two Hg share an anion; the Pb polyhedra share edges with one another and form isolated groups. All the bonds between cations and anions together form a three-dimensional network.

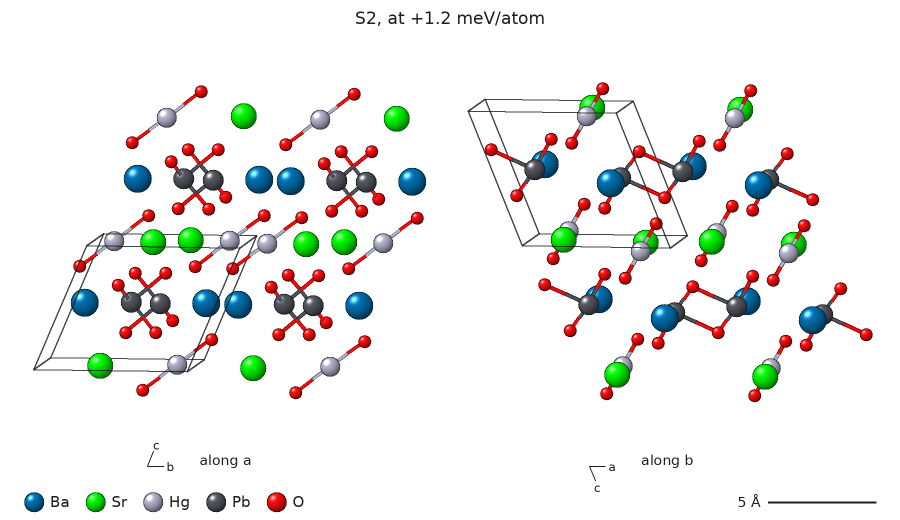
S2, at +1.2 meV/atom, seen along a (left) and along b (right), with its conventional cell outlined. The bonds of Ba and Sr are left out.

S3, with 24 atoms in the cell that was calculated:
Cm; a 38.853, b 3.791, c 6.270, α 90.0, β 94.2, γ 90.0
Ba 2a 0.392 0.500 0.608
Ba 2a 0.234 0.500 0.240
Ba 2a 0.059 0.500 0.281
Sr 2a 0.480 0.000 0.596
Sr 2a 0.314 0.500 0.929
Sr 2a 0.147 0.000 0.263
Hg 2a 0.481 0.500 0.082
Hg 2a 0.313 0.000 0.429
Hg 2a 0.147 0.500 0.762
Pb 2a 0.398 0.000 0.109
Pb 2a 0.230 0.000 0.742
Pb 2a 0.064 0.000 0.781
O 2a 0.367 0.500 0.184
O 2a 0.456 0.500 0.797
O 2a 0.422 0.000 0.421
O 2a 0.340 0.000 0.712
O 2a 0.206 0.000 0.432
O 2a 0.287 0.000 0.144
O 2a 0.261 0.500 0.665
O 2a 0.171 0.500 0.050
O 2a 0.033 0.500 0.858
O 2a 0.123 0.500 0.475
O 2a 0.088 0.000 0.090
O 2a 0.007 0.000 0.368
Ba has 6 O at 2.54–2.88 Å; Sr has 6 O at 2.44–2.63 Å; Hg has 2 O at 1.97–2.00 Å; Pb has 3 O at 2.10–2.32 Å.
Volume 19.19 Å³/atom. Energy +2.0 meV/atom.
By those neighbours, the Ba polyhedra share edges with one another and form chains; the Sr polyhedra share edges with one another and form chains; no two Hg share an anion; the Pb polyhedra share corners with one another and form chains. All the bonds between cations and anions together form a three-dimensional network.

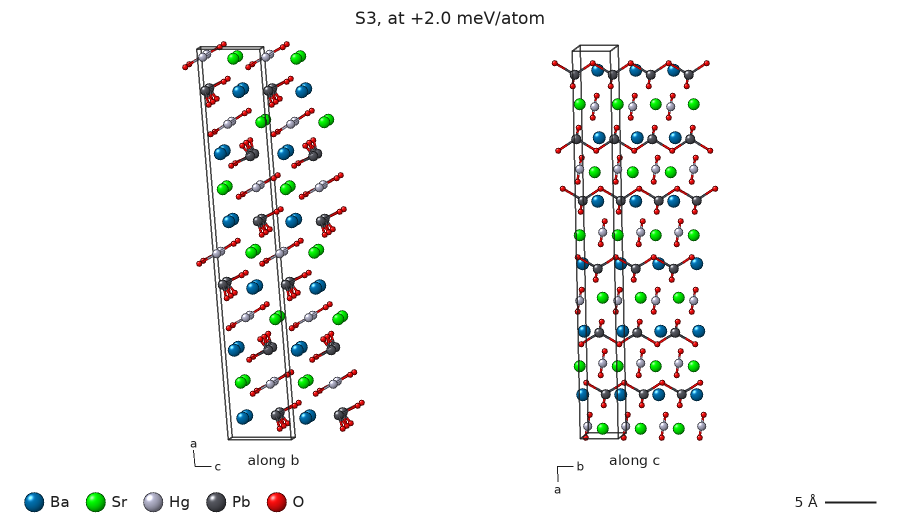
S3, at +2.0 meV/atom, seen along b (left) and along c (right), with its conventional cell outlined. The bonds of Ba and Sr are left out.

S4, with 64 atoms in the cell that was calculated:
P1; a 7.747, b 12.729, c 14.343, α 111.1, β 105.7, γ 90.6
Ba 0.683 0.695 0.128
Ba 0.311 0.139 0.370
Ba 0.186 0.194 0.129
Ba 0.813 0.639 0.367
Ba 0.186 0.693 0.631
Ba 0.813 0.138 0.869
Ba 0.691 0.704 0.633
Ba 0.685 0.194 0.630
Sr 0.686 0.208 0.129
Sr 0.308 0.625 0.367
Sr 0.187 0.710 0.128
Sr 0.809 0.124 0.369
Sr 0.184 0.208 0.629
Sr 0.813 0.623 0.873
Sr 0.312 0.124 0.869
Sr 0.310 0.631 0.873
Hg 0.955 0.450 0.135
Hg 0.041 0.382 0.362
Hg 0.453 0.948 0.131
Hg 0.541 0.883 0.362
Hg 0.445 0.450 0.644
Hg 0.540 0.383 0.863
Hg 0.958 0.952 0.636
Hg 0.061 0.880 0.869
Pb 0.437 0.439 0.133
Pb 0.558 0.393 0.360
Pb 0.936 0.940 0.135
Pb 0.060 0.894 0.363
Pb 0.933 0.440 0.636
Pb 0.063 0.393 0.864
Pb 0.430 0.939 0.634
Pb 0.562 0.894 0.863
O 0.599 0.568 0.445
O 0.685 0.416 0.245
O 0.399 0.782 0.051
O 0.310 0.416 0.249
O 0.507 0.115 0.216
O 0.595 0.049 0.441
O 0.487 0.716 0.279
O 0.393 0.264 0.047
O 0.102 0.069 0.451
O 0.185 0.918 0.246
O 0.902 0.284 0.059
O 0.811 0.917 0.251
O 0.008 0.618 0.216
O 0.095 0.548 0.439
O 0.988 0.215 0.281
O 0.895 0.764 0.048
O 0.107 0.568 0.952
O 0.185 0.421 0.748
O 0.909 0.786 0.555
O 0.812 0.416 0.754
O 0.009 0.119 0.718
O 0.097 0.047 0.941
O 0.021 0.712 0.793
O 0.894 0.264 0.549
O 0.603 0.069 0.952
O 0.682 0.922 0.746
O 0.401 0.284 0.560
O 0.311 0.916 0.753
O 0.490 0.616 0.730
O 0.588 0.550 0.940
O 0.489 0.216 0.782
O 0.388 0.764 0.546
Ba has 6 O at 2.52–2.93 Å; Sr has 6 O at 2.41–2.75 Å; Hg has 2 O at 1.98–2.00 Å; Pb has 3 O at 2.09–2.25 Å.
Volume 19.70 Å³/atom. Energy +2.4 meV/atom.
By those neighbours, the Ba polyhedra share corners and edges with one another and form sheets; the Sr polyhedra share corners and edges with one another and form sheets; no two Hg share an anion; the Pb polyhedra share edges with one another and form isolated groups. All the bonds between cations and anions together form a three-dimensional network.

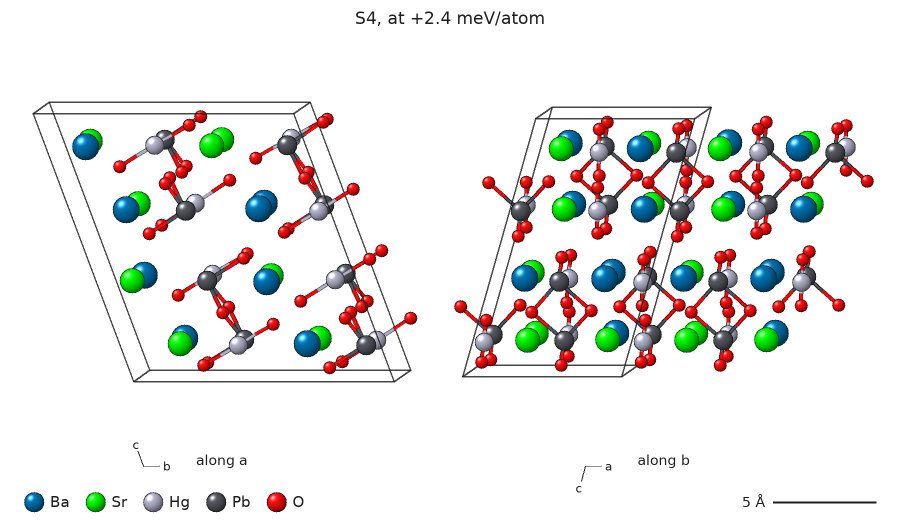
S4, at +2.4 meV/atom, seen along a (left) and along b (right), with its conventional cell outlined. The bonds of Ba and Sr are left out.

S5, with 32 atoms in the cell that was calculated:
P-1; a 7.163, b 7.766, c 12.117, α 80.9, β 77.6, γ 74.3
Ba 2i 0.767 0.945 0.472
Ba 2i 0.275 0.935 0.962
Sr 2i 0.724 0.558 0.035
Sr 2i 0.218 0.557 0.541
Hg 2i 0.011 0.209 0.216
Hg 2i 0.480 0.329 0.282
Pb 2i 0.999 0.704 0.227
Pb 2i 0.499 0.792 0.275
O 2i 0.000 0.841 0.618
O 2i 0.734 0.938 0.258
O 2i 0.516 0.635 0.885
O 2i 0.762 0.558 0.247
O 2i 0.516 0.706 0.551
O 2i 0.509 0.837 0.099
O 2i 0.987 0.740 0.951
O 2i 0.001 0.652 0.402
Ba has 6 O at 2.50–2.93 Å; Sr has 6 O at 2.43–2.72 Å; Hg has 2 O at 1.98–2.00 Å; Pb has 3 O at 2.09–2.26 Å.
Volume 19.69 Å³/atom. Energy +2.6 meV/atom.
By those neighbours, the Ba polyhedra share corners and edges with one another and form sheets; the Sr polyhedra share corners and edges with one another and form sheets; no two Hg share an anion; the Pb polyhedra share edges with one another and form isolated groups. All the bonds between cations and anions together form a three-dimensional network.

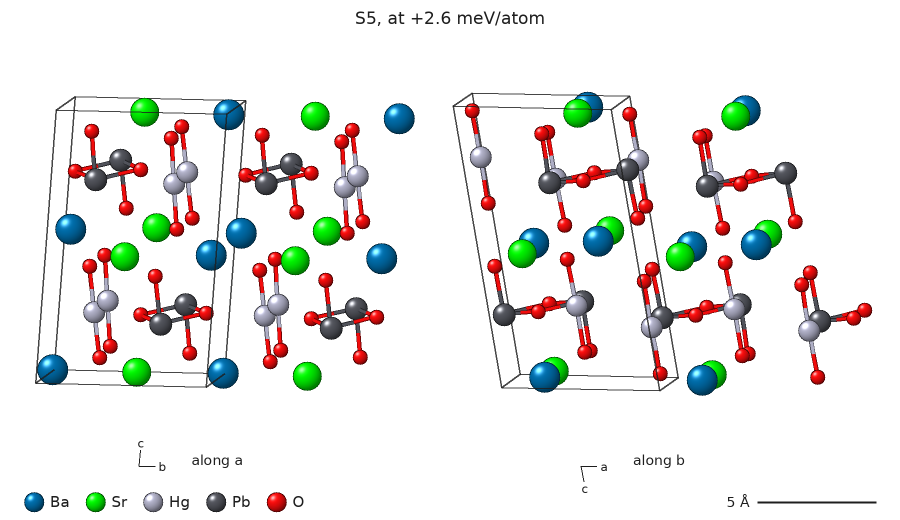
S5, at +2.6 meV/atom, seen along a (left) and along b (right), with its conventional cell outlined. The bonds of Ba and Sr are left out.

S6, with 64 atoms in the cell that was calculated:
P1; a 7.172, b 13.365, c 14.833, α 114.9, β 100.0, γ 91.8
Ba 0.473 0.236 0.458
Ba 0.020 0.265 0.542
Ba 0.974 0.734 0.457
Ba 0.523 0.764 0.542
Ba 0.472 0.235 0.956
Ba 0.022 0.263 0.040
Ba 0.975 0.734 0.955
Ba 0.223 0.987 0.195
Sr 0.728 0.492 0.700
Sr 0.764 0.005 0.298
Sr 0.231 0.992 0.700
Sr 0.267 0.507 0.298
Sr 0.732 0.491 0.198
Sr 0.766 0.007 0.799
Sr 0.521 0.760 0.044
Sr 0.267 0.509 0.800
Hg 0.706 0.482 0.448
Hg 0.771 0.010 0.044
Hg 0.215 0.976 0.942
Hg 0.290 0.517 0.551
Hg 0.704 0.485 0.950
Hg 0.789 0.017 0.551
Hg 0.204 0.984 0.452
Hg 0.294 0.519 0.051
Pb 0.471 0.239 0.214
Pb 0.038 0.264 0.284
Pb 0.961 0.733 0.710
Pb 0.535 0.764 0.788
Pb 0.462 0.235 0.712
Pb 0.035 0.265 0.788
Pb 0.967 0.735 0.211
Pb 0.540 0.760 0.283
O 0.339 0.345 0.344
O 0.726 0.111 0.479
O 0.168 0.160 0.152
O 0.765 0.388 0.520
O 0.971 0.375 0.221
O 0.137 0.083 0.385
O 0.535 0.128 0.279
O 0.354 0.420 0.622
O 0.839 0.843 0.843
O 0.231 0.612 0.479
O 0.657 0.654 0.654
O 0.267 0.886 0.519
O 0.469 0.874 0.722
O 0.643 0.579 0.377
O 0.024 0.623 0.775
O 0.855 0.919 0.620
O 0.338 0.345 0.844
O 0.727 0.112 0.979
O 0.158 0.155 0.655
O 0.766 0.387 0.017
O 0.968 0.375 0.723
O 0.142 0.077 0.877
O 0.528 0.125 0.777
O 0.356 0.420 0.120
O 0.840 0.842 0.343
O 0.240 0.617 0.983
O 0.665 0.655 0.149
O 0.284 0.876 0.007
O 0.478 0.868 0.216
O 0.640 0.587 0.884
O 0.028 0.624 0.276
O 0.825 0.906 0.108
Ba has 6 O at 2.52–2.93 Å; Sr has 6 O at 2.42–2.81 Å; Hg has 2 O at 1.98–2.00 Å; Pb has 3 O at 2.09–2.25 Å.
Volume 19.70 Å³/atom. Energy +2.6 meV/atom.
By those neighbours, the Ba polyhedra share corners and edges with one another and form chains; the Sr polyhedra share corners and edges with one another and form chains; no two Hg share an anion; the Pb polyhedra share edges with one another and form isolated groups. All the bonds between cations and anions together form a three-dimensional network.

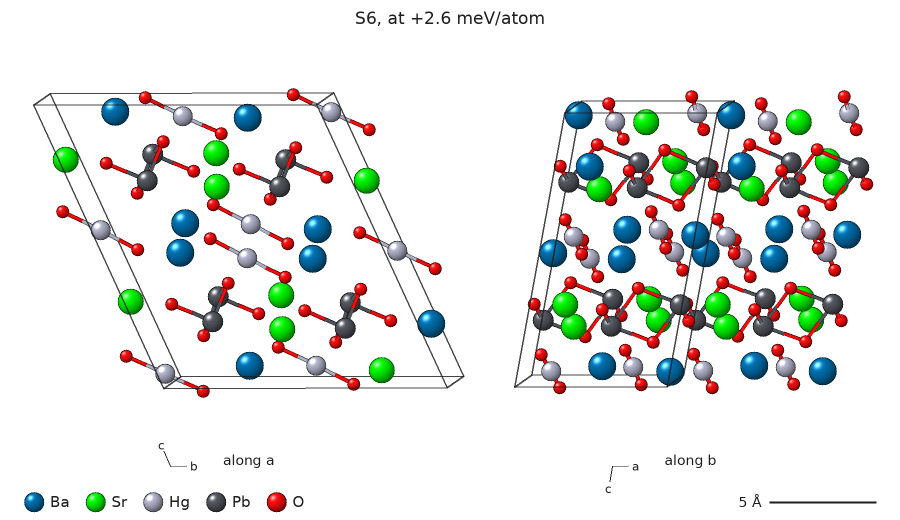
S6, at +2.6 meV/atom, seen along a (left) and along b (right), with its conventional cell outlined. The bonds of Ba and Sr are left out.

S7, with 16 atoms in the cell that was calculated:
P2/m; a 6.269, b 3.791, c 12.978, α 90.0, β 94.8, γ 90.0
Ba 2m 0.107 0.000 0.762
Sr 1f 0.000 0.500 0.500
Sr 1d 0.500 0.000 0.000
Hg 1g 0.500 0.000 0.500
Hg 1b 0.000 0.500 0.000
Pb 2n 0.602 0.500 0.749
O 2m 0.764 0.000 0.428
O 2m 0.709 0.000 0.843
O 2n 0.889 0.500 0.677
O 2n 0.258 0.500 0.919
Ba has 6 O at 2.54–2.88 Å; Sr has 6 O at 2.45–2.59 Å; Hg has 2 O at 1.97–2.00 Å; Pb has 3 O at 2.10–2.32 Å.
Volume 19.21 Å³/atom. Energy +2.6 meV/atom.
By those neighbours, the Ba polyhedra share edges with one another and form chains; the Sr polyhedra share edges with one another and form chains; no two Hg share an anion; the Pb polyhedra share corners with one another and form chains. All the bonds between cations and anions together form a three-dimensional network.

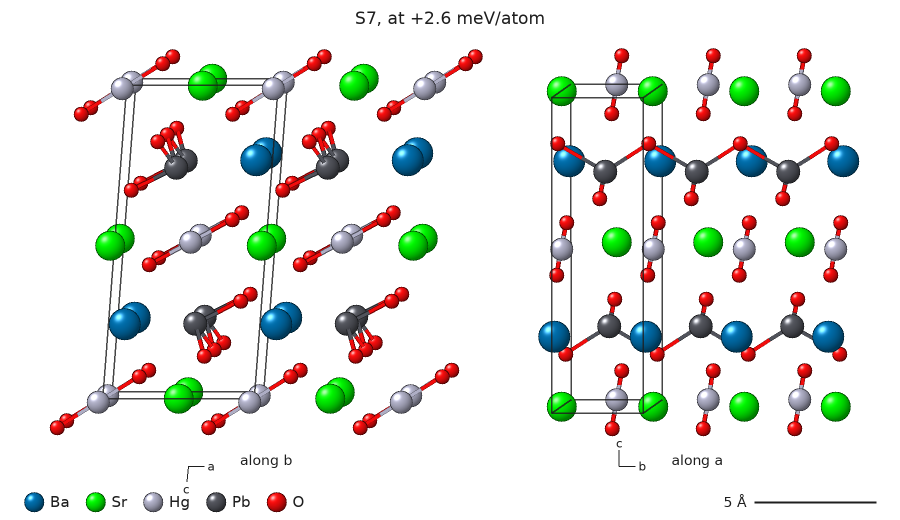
S7, at +2.6 meV/atom, seen along b (left) and along a (right), with its conventional cell outlined. The bonds of Ba and Sr are left out.

S8, with 64 atoms in the cell that was calculated:
P1; a 7.331, b 12.998, c 14.357, α 113.6, β 99.4, γ 92.4
Ba 0.963 0.802 0.613
Ba 0.213 0.553 0.610
Ba 0.468 0.299 0.609
Ba 0.215 0.554 0.114
Ba 0.463 0.301 0.113
Ba 0.719 0.052 0.112
Ba 0.392 0.534 0.877
Ba 0.715 0.051 0.611
Sr 0.399 0.535 0.377
Sr 0.648 0.284 0.375
Sr 0.901 0.033 0.373
Sr 0.650 0.282 0.876
Sr 0.895 0.033 0.877
Sr 0.145 0.787 0.878
Sr 0.957 0.800 0.114
Sr 0.149 0.786 0.375
Hg 0.137 0.276 0.879
Hg 0.887 0.531 0.376
Hg 0.139 0.281 0.376
Hg 0.388 0.028 0.372
Hg 0.639 0.781 0.377
Hg 0.386 0.031 0.877
Hg 0.639 0.784 0.880
Hg 0.884 0.537 0.882
Pb 0.719 0.560 0.631
Pb 0.971 0.307 0.625
Pb 0.725 0.563 0.130
Pb 0.468 0.810 0.629
Pb 0.221 0.056 0.129
Pb 0.477 0.811 0.129
Pb 0.222 0.059 0.628
Pb 0.969 0.310 0.130
O 0.370 0.377 0.959
O 0.904 0.176 0.803
O 0.629 0.665 0.538
O 0.971 0.667 0.704
O 0.119 0.636 0.455
O 0.655 0.429 0.302
O 0.877 0.415 0.536
O 0.221 0.414 0.694
O 0.372 0.385 0.455
O 0.907 0.180 0.303
O 0.135 0.162 0.533
O 0.975 0.672 0.201
O 0.620 0.132 0.453
O 0.155 0.926 0.295
O 0.881 0.417 0.037
O 0.719 0.917 0.703
O 0.872 0.885 0.455
O 0.406 0.679 0.303
O 0.127 0.165 0.038
O 0.470 0.166 0.203
O 0.619 0.134 0.956
O 0.152 0.930 0.804
O 0.387 0.915 0.036
O 0.731 0.916 0.200
O 0.874 0.884 0.963
O 0.404 0.686 0.799
O 0.649 0.671 0.038
O 0.472 0.168 0.702
O 0.105 0.649 0.968
O 0.665 0.425 0.800
O 0.382 0.916 0.535
O 0.220 0.418 0.204
Ba has 6 O at 2.53–2.91 Å; Sr has 6 O at 2.42–2.80 Å; Hg has 2 O at 1.97–2.00 Å; Pb has 3 O at 2.10–2.34 Å.
Volume 19.19 Å³/atom. Energy +3.2 meV/atom.
By those neighbours, the Ba polyhedra share corners and edges with one another and form chains; the Sr polyhedra share corners and edges with one another and form chains; no two Hg share an anion; the Pb polyhedra share corners with one another and form chains. All the bonds between cations and anions together form a three-dimensional network.

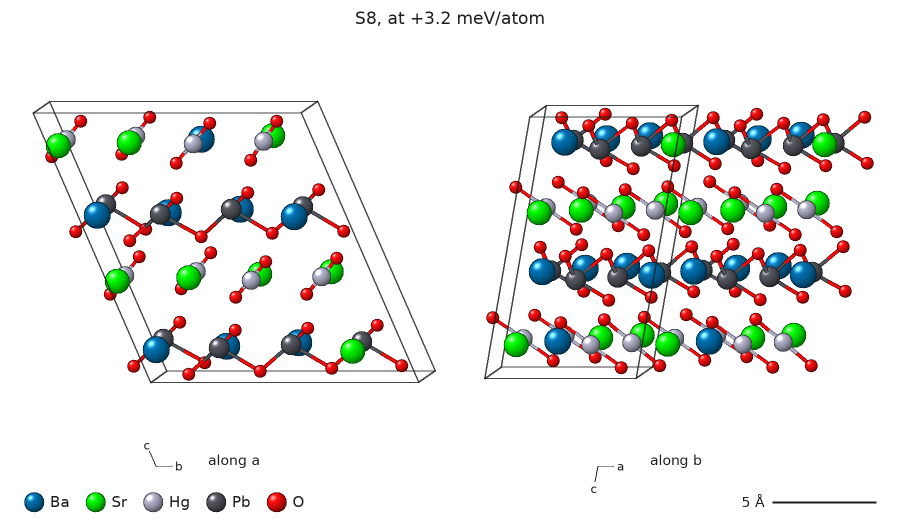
S8, at +3.2 meV/atom, seen along a (left) and along b (right), with its conventional cell outlined. The bonds of Ba and Sr are left out.

S9, with 64 atoms in the cell that was calculated:
P1; a 7.172, b 13.365, c 14.834, α 114.9, β 99.9, γ 91.9
Ba 0.022 0.264 0.542
Ba 0.473 0.238 0.959
Ba 0.773 0.008 0.798
Ba 0.975 0.735 0.959
Ba 0.026 0.268 0.046
Ba 0.475 0.236 0.457
Ba 0.526 0.765 0.043
Ba 0.979 0.735 0.458
Sr 0.731 0.493 0.699
Sr 0.519 0.762 0.545
Sr 0.233 0.989 0.696
Sr 0.266 0.508 0.799
Sr 0.732 0.494 0.202
Sr 0.770 0.008 0.300
Sr 0.234 0.993 0.201
Sr 0.271 0.511 0.302
Hg 0.782 0.009 0.542
Hg 0.708 0.483 0.949
Hg 0.295 0.519 0.552
Hg 0.218 0.983 0.950
Hg 0.793 0.020 0.056
Hg 0.707 0.487 0.451
Hg 0.293 0.519 0.053
Hg 0.217 0.979 0.447
Pb 0.453 0.236 0.711
Pb 0.031 0.265 0.787
Pb 0.962 0.737 0.715
Pb 0.526 0.757 0.780
Pb 0.466 0.237 0.213
Pb 0.039 0.266 0.289
Pb 0.964 0.735 0.211
Pb 0.539 0.766 0.290
O 0.355 0.420 0.621
O 0.333 0.345 0.843
O 0.517 0.127 0.777
O 0.730 0.119 0.989
O 0.967 0.375 0.722
O 0.768 0.388 0.519
O 0.152 0.154 0.655
O 0.160 0.080 0.881
O 0.839 0.904 0.604
O 0.827 0.837 0.846
O 0.026 0.624 0.777
O 0.233 0.613 0.981
O 0.462 0.867 0.714
O 0.283 0.884 0.518
O 0.661 0.656 0.649
O 0.642 0.579 0.878
O 0.358 0.422 0.123
O 0.341 0.346 0.345
O 0.531 0.126 0.277
O 0.729 0.112 0.479
O 0.972 0.377 0.225
O 0.770 0.389 0.021
O 0.162 0.157 0.157
O 0.146 0.078 0.380
O 0.860 0.920 0.122
O 0.843 0.845 0.344
O 0.029 0.624 0.276
O 0.243 0.617 0.483
O 0.473 0.876 0.224
O 0.270 0.886 0.020
O 0.660 0.656 0.157
O 0.642 0.588 0.385
Ba has 6 O at 2.52–3.00 Å; Sr has 6 O at 2.42–2.88 Å; Hg has 2 O at 1.97–2.00 Å; Pb has 3 O at 2.09–2.25 Å.
Volume 19.72 Å³/atom. Energy +3.2 meV/atom.
By those neighbours, the Ba polyhedra share corners and edges with one another and form chains; the Sr polyhedra share corners and edges with one another and form chains; no two Hg share an anion; the Pb polyhedra share edges with one another and form isolated groups. All the bonds between cations and anions together form a three-dimensional network.

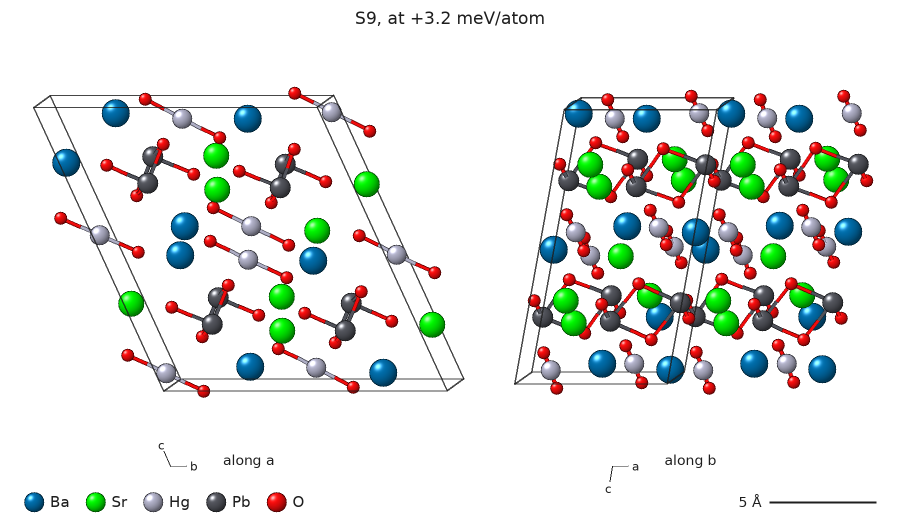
S9, at +3.2 meV/atom, seen along a (left) and along b (right), with its conventional cell outlined. The bonds of Ba and Sr are left out.

S10, with 64 atoms in the cell that was calculated:
P1; a 7.173, b 13.367, c 14.835, α 114.9, β 99.9, γ 91.8
Ba 0.473 0.234 0.457
Ba 0.025 0.265 0.543
Ba 0.973 0.739 0.459
Ba 0.525 0.766 0.545
Ba 0.271 0.509 0.299
Ba 0.477 0.235 0.957
Ba 0.022 0.260 0.039
Ba 0.977 0.736 0.957
Sr 0.732 0.493 0.701
Sr 0.764 0.006 0.297
Sr 0.234 0.993 0.700
Sr 0.731 0.492 0.197
Sr 0.770 0.007 0.800
Sr 0.519 0.764 0.046
Sr 0.230 0.988 0.197
Sr 0.270 0.510 0.801
Hg 0.717 0.483 0.451
Hg 0.781 0.011 0.047
Hg 0.216 0.979 0.947
Hg 0.292 0.520 0.557
Hg 0.709 0.486 0.950
Hg 0.793 0.018 0.551
Hg 0.207 0.982 0.447
Hg 0.297 0.517 0.046
Pb 0.454 0.233 0.213
Pb 0.021 0.257 0.282
Pb 0.962 0.735 0.712
Pb 0.537 0.766 0.790
Pb 0.467 0.236 0.712
Pb 0.041 0.266 0.788
Pb 0.960 0.738 0.211
Pb 0.533 0.762 0.283
O 0.324 0.335 0.345
O 0.733 0.112 0.479
O 0.153 0.150 0.152
O 0.767 0.386 0.521
O 0.958 0.368 0.217
O 0.140 0.077 0.375
O 0.523 0.122 0.276
O 0.359 0.420 0.623
O 0.841 0.845 0.844
O 0.228 0.619 0.490
O 0.658 0.655 0.657
O 0.271 0.888 0.519
O 0.473 0.876 0.724
O 0.659 0.581 0.382
O 0.028 0.624 0.776
O 0.858 0.921 0.621
O 0.344 0.346 0.844
O 0.729 0.110 0.980
O 0.163 0.157 0.655
O 0.772 0.388 0.017
O 0.972 0.376 0.724
O 0.146 0.077 0.879
O 0.532 0.125 0.777
O 0.358 0.415 0.111
O 0.833 0.845 0.343
O 0.243 0.619 0.982
O 0.658 0.658 0.149
O 0.280 0.883 0.018
O 0.468 0.871 0.217
O 0.642 0.588 0.884
O 0.017 0.627 0.277
O 0.838 0.909 0.113
Ba has 6 O at 2.53–2.97 Å; Sr has 6 O at 2.42–2.87 Å; Hg has 2 O at 1.97–2.00 Å; Pb has 3 O at 2.09–2.25 Å.
Volume 19.72 Å³/atom. Energy +3.3 meV/atom.
By those neighbours, the Ba polyhedra share corners and edges with one another and form isolated groups and chains; the Sr polyhedra share corners and edges with one another and form chains; no two Hg share an anion; the Pb polyhedra share edges with one another and form isolated groups. All the bonds between cations and anions together form a three-dimensional network.

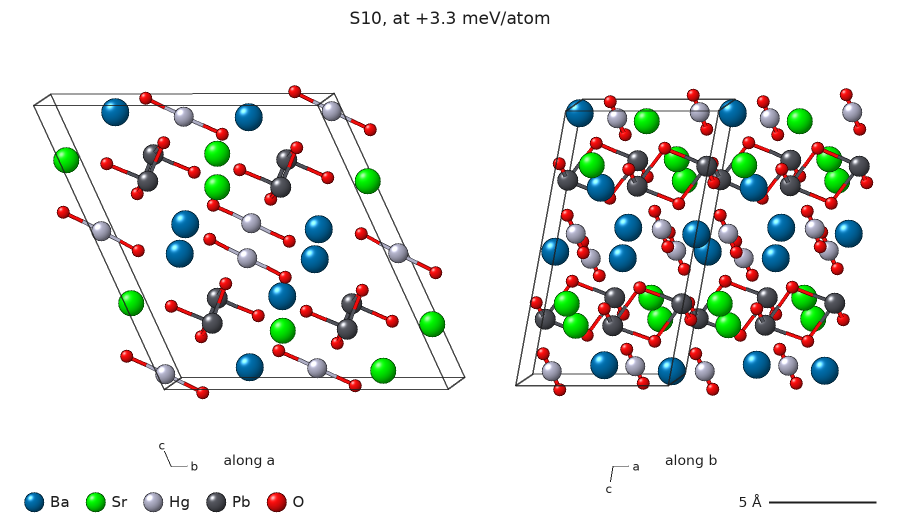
S10, at +3.3 meV/atom, seen along a (left) and along b (right), with its conventional cell outlined. The bonds of Ba and Sr are left out.

S11, with 64 atoms in the cell that was calculated:
P1; a 7.172, b 13.367, c 14.835, α 114.9, β 99.9, γ 91.8
Ba 0.470 0.234 0.456
Ba 0.022 0.265 0.541
Ba 0.970 0.732 0.454
Ba 0.523 0.760 0.540
Ba 0.225 0.990 0.699
Ba 0.474 0.237 0.959
Ba 0.019 0.262 0.041
Ba 0.977 0.735 0.958
Sr 0.730 0.492 0.701
Sr 0.763 0.005 0.296
Sr 0.263 0.505 0.298
Sr 0.729 0.492 0.198
Sr 0.767 0.007 0.801
Sr 0.519 0.763 0.047
Sr 0.230 0.988 0.197
Sr 0.270 0.510 0.801
Hg 0.703 0.480 0.447
Hg 0.778 0.011 0.048
Hg 0.213 0.981 0.953
Hg 0.289 0.516 0.551
Hg 0.706 0.487 0.951
Hg 0.779 0.015 0.547
Hg 0.204 0.978 0.441
Hg 0.294 0.519 0.051
Pb 0.456 0.232 0.210
Pb 0.029 0.262 0.286
Pb 0.963 0.733 0.711
Pb 0.541 0.763 0.790
Pb 0.475 0.242 0.716
Pb 0.042 0.265 0.785
Pb 0.964 0.735 0.211
Pb 0.534 0.761 0.283
O 0.333 0.342 0.343
O 0.728 0.112 0.477
O 0.153 0.152 0.155
O 0.762 0.386 0.519
O 0.965 0.373 0.221
O 0.137 0.077 0.374
O 0.524 0.123 0.275
O 0.356 0.420 0.622
O 0.844 0.843 0.844
O 0.225 0.610 0.479
O 0.661 0.653 0.656
O 0.268 0.879 0.508
O 0.479 0.872 0.722
O 0.639 0.577 0.376
O 0.027 0.624 0.776
O 0.838 0.917 0.616
O 0.343 0.348 0.846
O 0.724 0.110 0.981
O 0.172 0.163 0.653
O 0.767 0.388 0.018
O 0.972 0.376 0.723
O 0.141 0.083 0.888
O 0.539 0.130 0.781
O 0.353 0.420 0.120
O 0.836 0.842 0.342
O 0.243 0.618 0.983
O 0.661 0.656 0.150
O 0.280 0.882 0.019
O 0.468 0.871 0.218
O 0.642 0.588 0.884
O 0.023 0.623 0.275
O 0.838 0.909 0.113
Ba has 6 O at 2.52–2.96 Å; Sr has 6 O at 2.42–2.86 Å; Hg has 2 O at 1.97–2.00 Å; Pb has 3 O at 2.09–2.25 Å.
Volume 19.71 Å³/atom. Energy +3.3 meV/atom.
By those neighbours, the Ba polyhedra share corners and edges with one another and form isolated groups and chains; the Sr polyhedra share corners and edges with one another and form isolated groups and chains; no two Hg share an anion; the Pb polyhedra share edges with one another and form isolated groups. All the bonds between cations and anions together form a three-dimensional network.

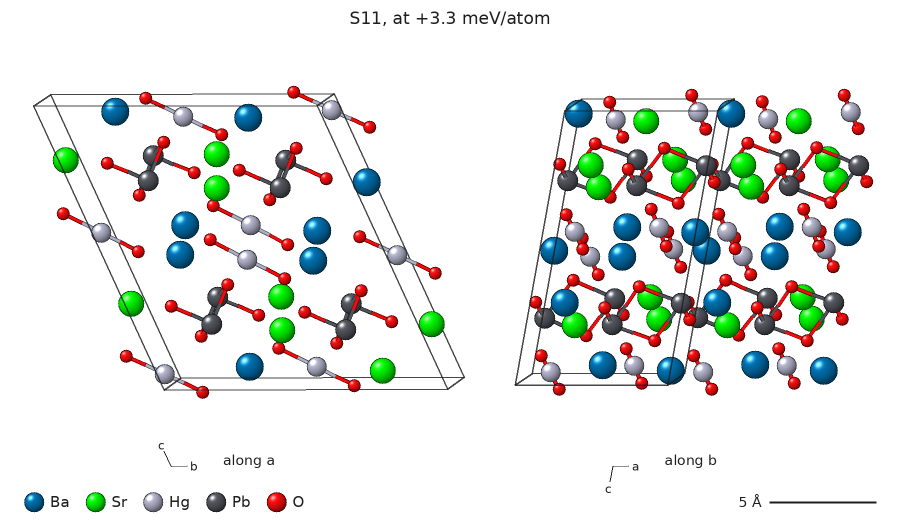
S11, at +3.3 meV/atom, seen along a (left) and along b (right), with its conventional cell outlined. The bonds of Ba and Sr are left out.

S12, with 64 atoms in the cell that was calculated:
P1; a 7.763, b 12.720, c 14.344, α 111.1, β 105.7, γ 90.6
Ba 0.686 0.695 0.131
Ba 0.310 0.139 0.370
Ba 0.186 0.195 0.130
Ba 0.816 0.638 0.369
Ba 0.813 0.139 0.869
Ba 0.690 0.704 0.632
Ba 0.686 0.196 0.630
Ba 0.313 0.638 0.870
Sr 0.687 0.209 0.130
Sr 0.308 0.624 0.369
Sr 0.187 0.709 0.131
Sr 0.810 0.125 0.370
Sr 0.185 0.207 0.630
Sr 0.814 0.624 0.872
Sr 0.190 0.700 0.627
Sr 0.313 0.123 0.870
Hg 0.955 0.450 0.137
Hg 0.044 0.385 0.368
Hg 0.456 0.951 0.138
Hg 0.542 0.883 0.363
Hg 0.437 0.450 0.636
Hg 0.544 0.382 0.863
Hg 0.962 0.950 0.637
Hg 0.053 0.883 0.864
Pb 0.437 0.439 0.134
Pb 0.557 0.392 0.360
Pb 0.938 0.940 0.136
Pb 0.058 0.894 0.364
Pb 0.940 0.440 0.636
Pb 0.057 0.393 0.864
Pb 0.424 0.940 0.635
Pb 0.567 0.894 0.863
O 0.598 0.568 0.444
O 0.685 0.416 0.245
O 0.402 0.785 0.060
O 0.310 0.416 0.249
O 0.509 0.119 0.219
O 0.595 0.049 0.441
O 0.489 0.716 0.282
O 0.394 0.264 0.047
O 0.101 0.069 0.451
O 0.184 0.917 0.248
O 0.902 0.284 0.059
O 0.811 0.918 0.251
O 0.009 0.617 0.219
O 0.099 0.551 0.448
O 0.989 0.218 0.284
O 0.895 0.765 0.049
O 0.101 0.568 0.953
O 0.184 0.415 0.748
O 0.921 0.783 0.558
O 0.811 0.419 0.752
O 0.009 0.117 0.718
O 0.097 0.049 0.940
O 0.008 0.715 0.784
O 0.895 0.265 0.548
O 0.603 0.068 0.951
O 0.680 0.924 0.745
O 0.400 0.283 0.559
O 0.311 0.909 0.753
O 0.473 0.617 0.716
O 0.601 0.548 0.942
O 0.489 0.215 0.781
O 0.382 0.765 0.546
Ba has 6 O at 2.52–2.94 Å; Sr has 5 or 6 O at 2.42–2.72 Å; Hg has 2 O at 1.98–2.00 Å; Pb has 3 O at 2.09–2.26 Å.
Volume 19.74 Å³/atom. Energy +3.3 meV/atom.
By those neighbours, the Ba polyhedra share corners and edges with one another and form sheets; the Sr polyhedra share corners and edges with one another and form chains; no two Hg share an anion; the Pb polyhedra share edges with one another and form isolated groups. All the bonds between cations and anions together form a three-dimensional network.

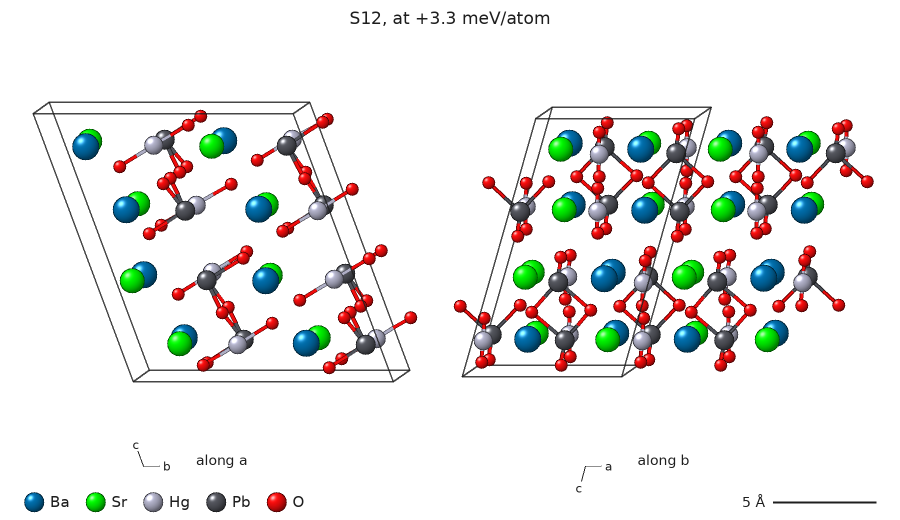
S12, at +3.3 meV/atom, seen along a (left) and along b (right), with its conventional cell outlined. The bonds of Ba and Sr are left out.

S13, with 64 atoms in the cell that was calculated:
P1; a 7.751, b 12.724, c 14.348, α 68.6, β 74.4, γ 89.5
Ba 0.439 0.205 0.869
Ba 0.442 0.692 0.872
Ba 0.055 0.137 0.627
Ba 0.941 0.193 0.872
Ba 0.556 0.640 0.631
Ba 0.443 0.697 0.371
Ba 0.053 0.138 0.136
Ba 0.556 0.637 0.132
Sr 0.057 0.625 0.631
Sr 0.941 0.707 0.871
Sr 0.560 0.122 0.627
Sr 0.441 0.208 0.371
Sr 0.056 0.622 0.131
Sr 0.942 0.708 0.372
Sr 0.558 0.125 0.135
Sr 0.936 0.201 0.373
Hg 0.174 0.451 0.866
Hg 0.316 0.384 0.633
Hg 0.688 0.946 0.860
Hg 0.821 0.884 0.632
Hg 0.177 0.449 0.363
Hg 0.312 0.380 0.142
Hg 0.687 0.953 0.367
Hg 0.819 0.882 0.140
Pb 0.705 0.440 0.867
Pb 0.798 0.395 0.638
Pb 0.199 0.938 0.864
Pb 0.301 0.891 0.636
Pb 0.701 0.438 0.365
Pb 0.798 0.392 0.137
Pb 0.191 0.941 0.369
Pb 0.305 0.893 0.142
O 0.847 0.569 0.549
O 0.564 0.424 0.755
O 0.655 0.781 0.942
O 0.941 0.415 0.748
O 0.723 0.112 0.776
O 0.846 0.049 0.549
O 0.792 0.718 0.718
O 0.658 0.265 0.956
O 0.348 0.066 0.548
O 0.061 0.915 0.753
O 0.141 0.286 0.947
O 0.439 0.914 0.748
O 0.207 0.618 0.782
O 0.344 0.551 0.559
O 0.285 0.216 0.710
O 0.153 0.763 0.953
O 0.847 0.567 0.051
O 0.559 0.416 0.255
O 0.658 0.786 0.442
O 0.939 0.410 0.249
O 0.721 0.121 0.288
O 0.841 0.048 0.063
O 0.791 0.715 0.220
O 0.657 0.263 0.451
O 0.346 0.068 0.057
O 0.060 0.915 0.256
O 0.148 0.282 0.438
O 0.438 0.919 0.254
O 0.207 0.616 0.283
O 0.342 0.546 0.062
O 0.280 0.213 0.226
O 0.151 0.765 0.454
Ba has 6 O at 2.52–2.96 Å; Sr has 6 O at 2.41–2.89 Å; Hg has 2 O at 1.97–2.00 Å; Pb has 3 O at 2.09–2.25 Å.
Volume 19.72 Å³/atom. Energy +3.3 meV/atom.
By those neighbours, the Ba polyhedra share corners and edges with one another and form sheets; the Sr polyhedra share corners and edges with one another and form sheets; no two Hg share an anion; the Pb polyhedra share edges with one another and form isolated groups. All the bonds between cations and anions together form a three-dimensional network.

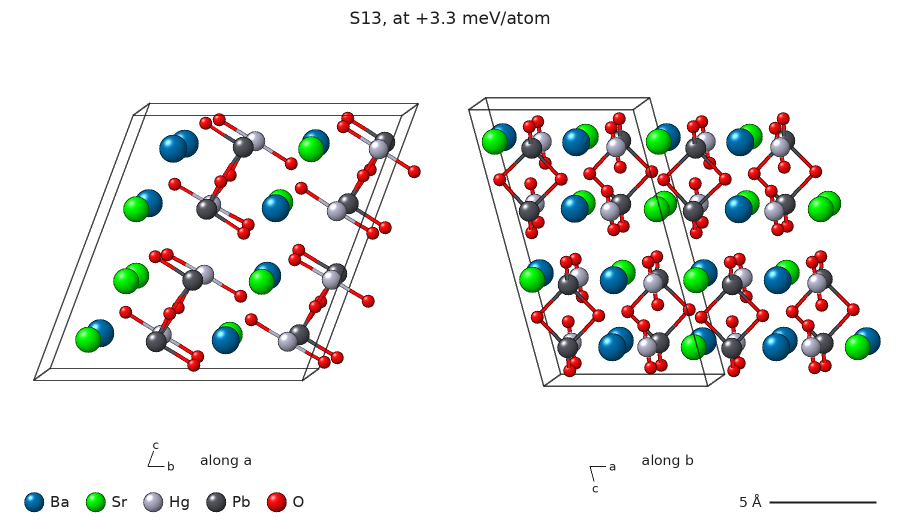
S13, at +3.3 meV/atom, seen along a (left) and along b (right), with its conventional cell outlined. The bonds of Ba and Sr are left out.

S14, with 64 atoms in the cell that was calculated:
P1; a 7.172, b 13.367, c 14.839, α 114.9, β 99.9, γ 91.8
Ba 0.024 0.266 0.543
Ba 0.478 0.241 0.961
Ba 0.775 0.013 0.802
Ba 0.524 0.763 0.541
Ba 0.976 0.736 0.959
Ba 0.475 0.236 0.457
Ba 0.526 0.764 0.042
Ba 0.977 0.735 0.457
Sr 0.731 0.493 0.700
Sr 0.230 0.993 0.699
Sr 0.268 0.509 0.800
Sr 0.023 0.267 0.051
Sr 0.736 0.491 0.199
Sr 0.769 0.008 0.299
Sr 0.235 0.994 0.200
Sr 0.269 0.507 0.298
Hg 0.794 0.015 0.546
Hg 0.718 0.481 0.949
Hg 0.292 0.517 0.550
Hg 0.217 0.989 0.955
Hg 0.798 0.024 0.057
Hg 0.708 0.482 0.447
Hg 0.284 0.514 0.049
Hg 0.209 0.983 0.448
Pb 0.456 0.236 0.711
Pb 0.034 0.267 0.790
Pb 0.960 0.736 0.715
Pb 0.527 0.760 0.785
Pb 0.468 0.238 0.213
Pb 0.038 0.264 0.285
Pb 0.963 0.735 0.211
Pb 0.537 0.765 0.287
O 0.356 0.420 0.621
O 0.337 0.346 0.844
O 0.517 0.127 0.777
O 0.743 0.126 0.994
O 0.970 0.376 0.723
O 0.768 0.388 0.519
O 0.154 0.156 0.656
O 0.158 0.092 0.891
O 0.860 0.915 0.612
O 0.829 0.839 0.847
O 0.027 0.625 0.778
O 0.232 0.613 0.981
O 0.460 0.871 0.720
O 0.271 0.888 0.519
O 0.658 0.655 0.654
O 0.645 0.579 0.880
O 0.342 0.412 0.115
O 0.340 0.345 0.345
O 0.529 0.126 0.277
O 0.731 0.114 0.479
O 0.974 0.374 0.220
O 0.786 0.386 0.019
O 0.165 0.159 0.153
O 0.144 0.080 0.378
O 0.859 0.921 0.122
O 0.841 0.844 0.343
O 0.030 0.625 0.276
O 0.232 0.611 0.479
O 0.472 0.875 0.222
O 0.271 0.887 0.020
O 0.660 0.654 0.156
O 0.644 0.578 0.376
Ba has 6 O at 2.52–2.94 Å; Sr has 6 O at 2.41–2.88 Å; Hg has 2 O at 1.98–2.00 Å; Pb has 3 O at 2.09–2.25 Å.
Volume 19.73 Å³/atom. Energy +3.3 meV/atom.
By those neighbours, the Ba polyhedra share corners and edges with one another and form chains; the Sr polyhedra share corners and edges with one another and form chains; no two Hg share an anion; the Pb polyhedra share edges with one another and form isolated groups. All the bonds between cations and anions together form a three-dimensional network.

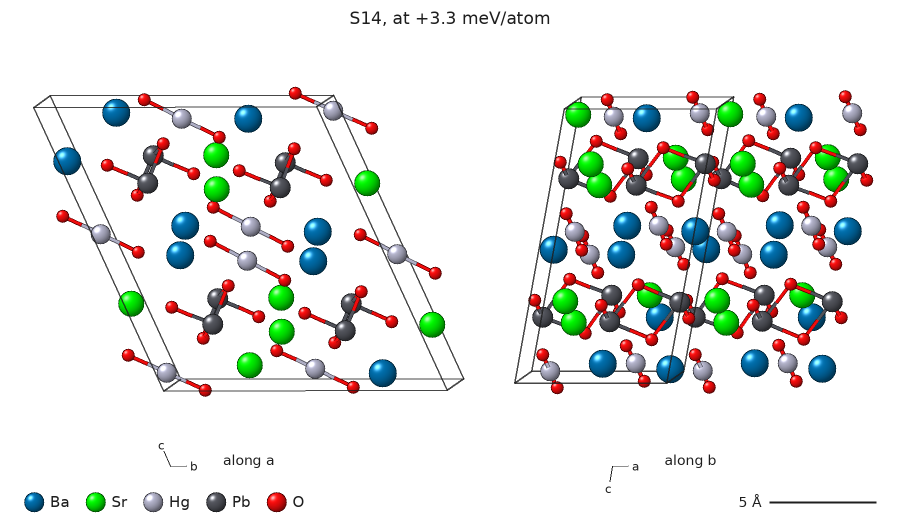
S14, at +3.3 meV/atom, seen along a (left) and along b (right), with its conventional cell outlined. The bonds of Ba and Sr are left out.

S15, with 64 atoms in the cell that was calculated:
P1; a 7.751, b 12.724, c 14.347, α 68.6, β 74.3, γ 89.4
Ba 0.440 0.205 0.868
Ba 0.444 0.692 0.871
Ba 0.059 0.138 0.628
Ba 0.943 0.193 0.871
Ba 0.556 0.640 0.628
Ba 0.053 0.137 0.134
Ba 0.945 0.198 0.369
Ba 0.559 0.639 0.132
Sr 0.060 0.624 0.629
Sr 0.944 0.707 0.870
Sr 0.560 0.123 0.627
Sr 0.445 0.210 0.369
Sr 0.059 0.627 0.131
Sr 0.437 0.701 0.373
Sr 0.942 0.708 0.371
Sr 0.558 0.123 0.133
Hg 0.176 0.451 0.864
Hg 0.320 0.387 0.627
Hg 0.690 0.947 0.860
Hg 0.821 0.882 0.635
Hg 0.190 0.454 0.365
Hg 0.320 0.383 0.138
Hg 0.678 0.948 0.363
Hg 0.815 0.880 0.141
Pb 0.707 0.440 0.866
Pb 0.800 0.395 0.638
Pb 0.200 0.938 0.862
Pb 0.304 0.892 0.635
Pb 0.695 0.442 0.366
Pb 0.808 0.395 0.138
Pb 0.200 0.938 0.365
Pb 0.298 0.891 0.139
O 0.850 0.569 0.548
O 0.566 0.425 0.754
O 0.658 0.782 0.941
O 0.943 0.416 0.748
O 0.724 0.113 0.777
O 0.845 0.047 0.556
O 0.793 0.715 0.718
O 0.660 0.265 0.955
O 0.350 0.067 0.546
O 0.063 0.915 0.752
O 0.142 0.286 0.946
O 0.441 0.915 0.747
O 0.210 0.618 0.780
O 0.349 0.553 0.551
O 0.288 0.220 0.708
O 0.154 0.764 0.952
O 0.852 0.570 0.049
O 0.564 0.417 0.253
O 0.650 0.781 0.438
O 0.940 0.422 0.250
O 0.708 0.116 0.283
O 0.843 0.046 0.061
O 0.783 0.713 0.224
O 0.654 0.265 0.452
O 0.344 0.067 0.056
O 0.059 0.914 0.256
O 0.159 0.287 0.440
O 0.439 0.909 0.250
O 0.225 0.622 0.286
O 0.343 0.550 0.061
O 0.293 0.216 0.219
O 0.157 0.763 0.452
Ba has 6 O at 2.53–2.97 Å; Sr has 6 O at 2.42–2.91 Å; Hg has 2 O at 1.98–2.00 Å; Pb has 3 O at 2.09–2.25 Å.
Volume 19.72 Å³/atom. Energy +3.4 meV/atom.
By those neighbours, the Ba polyhedra share corners and edges with one another and form sheets; the Sr polyhedra share corners and edges with one another and form sheets; no two Hg share an anion; the Pb polyhedra share edges with one another and form isolated groups. All the bonds between cations and anions together form a three-dimensional network.

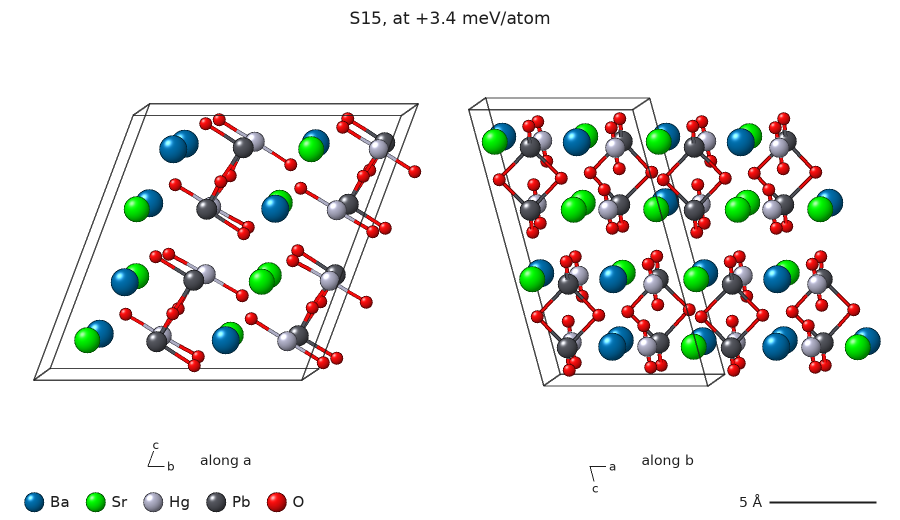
S15, at +3.4 meV/atom, seen along a (left) and along b (right), with its conventional cell outlined. The bonds of Ba and Sr are left out.

S34, with 64 atoms in the cell that was calculated:
P1; a 7.451, b 9.004, c 18.880, α 91.5, β 91.1, γ 95.3
Ba 0.638 0.163 0.045
Ba 0.610 0.584 0.096
Ba 0.367 0.845 0.963
Ba 0.395 0.423 0.908
Ba 0.127 0.663 0.784
Ba 0.094 0.081 0.837
Ba 0.854 0.339 0.705
Ba 0.360 0.839 0.458
Sr 0.889 0.921 0.654
Sr 0.638 0.172 0.532
Sr 0.590 0.581 0.585
Sr 0.400 0.421 0.409
Sr 0.142 0.669 0.289
Sr 0.092 0.081 0.341
Sr 0.859 0.334 0.219
Sr 0.912 0.927 0.165
Hg 0.133 0.169 0.042
Hg 0.874 0.839 0.971
Hg 0.623 0.674 0.776
Hg 0.360 0.337 0.707
Hg 0.127 0.164 0.529
Hg 0.862 0.838 0.465
Hg 0.641 0.659 0.287
Hg 0.362 0.339 0.222
Pb 0.121 0.606 0.089
Pb 0.876 0.390 0.914
Pb 0.611 0.106 0.831
Pb 0.362 0.903 0.656
Pb 0.120 0.598 0.582
Pb 0.873 0.403 0.413
Pb 0.624 0.102 0.336
Pb 0.377 0.897 0.169
O 0.313 0.148 0.966
O 0.672 0.356 0.826
O 0.325 0.586 0.015
O 0.444 0.693 0.851
O 0.681 0.423 0.989
O 0.560 0.320 0.155
O 0.324 0.649 0.177
O 0.698 0.863 0.048
O 0.676 0.857 0.539
O 0.144 0.846 0.573
O 0.806 0.073 0.755
O 0.160 0.921 0.731
O 0.802 0.653 0.699
O 0.052 0.814 0.896
O 0.815 0.141 0.920
O 0.177 0.358 0.781
O 0.320 0.152 0.458
O 0.660 0.351 0.328
O 0.319 0.576 0.507
O 0.438 0.670 0.353
O 0.670 0.422 0.487
O 0.545 0.322 0.634
O 0.336 0.654 0.665
O 0.930 0.172 0.598
O 0.840 0.642 0.219
O 0.164 0.857 0.084
O 0.828 0.083 0.262
O 0.950 0.186 0.115
O 0.178 0.924 0.244
O 0.045 0.824 0.391
O 0.834 0.153 0.422
O 0.167 0.359 0.293
Ba has 6 O at 2.52–2.93 Å; Sr has 6 O at 2.41–2.88 Å; Hg has 2 O at 1.97–2.01 Å; Pb has 3 O at 2.09–2.26 Å.
Volume 19.70 Å³/atom. Energy +4.8 meV/atom.
By those neighbours, the Ba polyhedra share corners and edges with one another and form isolated groups and sheets; the Sr polyhedra share corners and edges with one another and form sheets; no two Hg share an anion; the Pb polyhedra share edges with one another and form isolated groups. All the bonds between cations and anions together form a three-dimensional network.

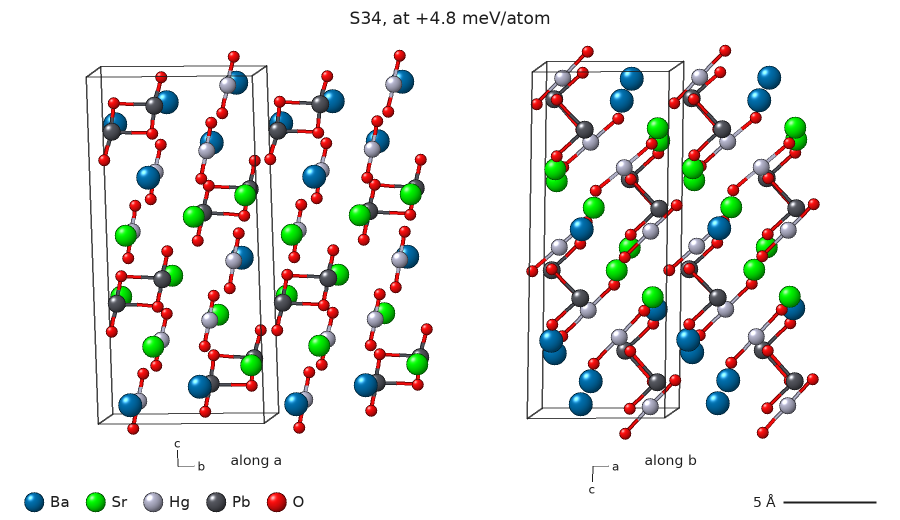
S34, at +4.8 meV/atom, seen along a (left) and along b (right), with its conventional cell outlined. The bonds of Ba and Sr are left out.

S51, with 64 atoms in the cell that was calculated:
P1; a 7.687, b 7.743, c 22.334, α 80.3, β 82.5, γ 75.2
Ba 0.841 0.674 0.207
Ba 0.657 0.809 0.055
Ba 0.169 0.803 0.304
Ba 0.669 0.304 0.050
Ba 0.661 0.815 0.549
Ba 0.168 0.809 0.792
Ba 0.342 0.183 0.948
Ba 0.155 0.318 0.797
Sr 0.330 0.684 0.460
Sr 0.331 0.189 0.457
Sr 0.164 0.304 0.304
Sr 0.829 0.183 0.214
Sr 0.834 0.691 0.698
Sr 0.329 0.688 0.956
Sr 0.825 0.193 0.702
Sr 0.668 0.312 0.544
Hg 0.586 0.426 0.334
Hg 0.916 0.067 0.428
Hg 0.086 0.944 0.079
Hg 0.420 0.537 0.186
Hg 0.585 0.454 0.821
Hg 0.920 0.043 0.928
Hg 0.079 0.950 0.574
Hg 0.415 0.549 0.671
Pb 0.582 0.932 0.324
Pb 0.912 0.555 0.432
Pb 0.086 0.438 0.067
Pb 0.406 0.068 0.187
Pb 0.584 0.935 0.812
Pb 0.905 0.569 0.931
Pb 0.084 0.443 0.570
Pb 0.407 0.076 0.675
O 0.999 0.317 0.995
O 0.175 0.576 0.229
O 0.495 0.186 0.259
O 0.325 0.898 0.031
O 0.648 0.598 0.475
O 0.842 0.990 0.124
O 0.844 0.896 0.280
O 0.670 0.493 0.144
O 0.498 0.815 0.250
O 0.664 0.105 0.468
O 0.004 0.687 0.500
O 0.833 0.388 0.291
O 0.145 0.110 0.231
O 0.334 0.468 0.375
O 0.347 0.399 0.023
O 0.171 0.029 0.390
O 0.999 0.310 0.500
O 0.163 0.594 0.711
O 0.499 0.191 0.749
O 0.324 0.905 0.530
O 0.644 0.611 0.976
O 0.829 0.995 0.617
O 0.845 0.897 0.768
O 0.670 0.499 0.632
O 0.505 0.818 0.737
O 0.675 0.084 0.971
O 0.001 0.689 0.001
O 0.823 0.416 0.773
O 0.144 0.114 0.720
O 0.341 0.497 0.867
O 0.349 0.395 0.528
O 0.169 0.000 0.885
Ba has 6 O at 2.51–2.95 Å; Sr has 5 or 6 O at 2.42–2.86 Å (uncounted ones from 2.91); Hg has 2 O at 1.97–2.01 Å; Pb has 3 O at 2.08–2.26 Å.
Volume 19.71 Å³/atom. Energy +5.4 meV/atom.
By those neighbours, the Ba polyhedra share corners and edges with one another and form isolated groups and sheets; the Sr polyhedra share corners and edges with one another and form isolated groups and sheets; no two Hg share an anion; the Pb polyhedra share edges with one another and form isolated groups. All the bonds between cations and anions together form a three-dimensional network.

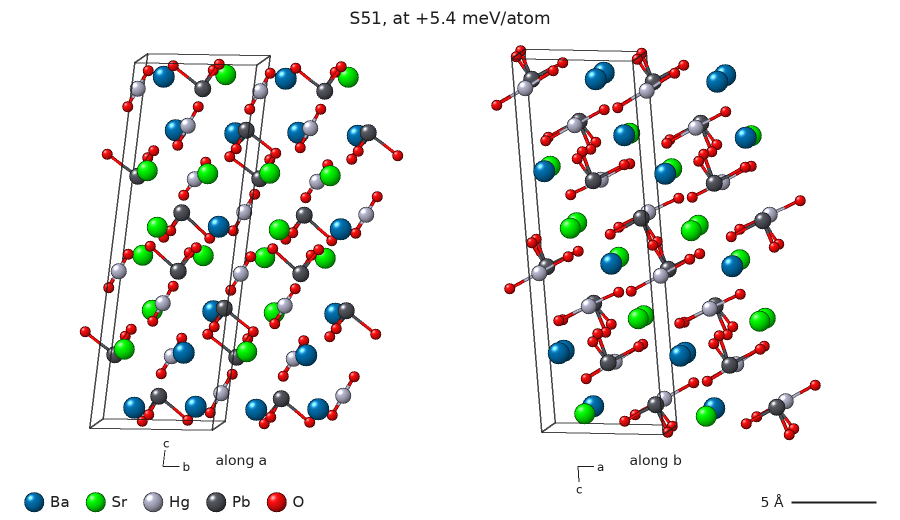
S51, at +5.4 meV/atom, seen along a (left) and along b (right), with its conventional cell outlined. The bonds of Ba and Sr are left out.

S60, with 48 atoms in the cell that was calculated:
P1; a 7.189, b 7.432, c 18.070, α 84.9, β 85.1, γ 80.3
Ba 0.895 0.247 0.159
Ba 0.436 0.087 0.177
Ba 0.057 0.916 0.329
Ba 0.272 0.412 0.006
Ba 0.103 0.759 0.838
Ba 0.939 0.080 0.673
Sr 0.233 0.582 0.495
Sr 0.764 0.416 0.508
Sr 0.405 0.262 0.658
Sr 0.592 0.732 0.344
Sr 0.567 0.921 0.823
Sr 0.736 0.601 0.991
Hg 0.049 0.411 0.331
Hg 0.289 0.918 0.006
Hg 0.403 0.750 0.655
Hg 0.599 0.244 0.350
Hg 0.725 0.091 0.985
Hg 0.939 0.588 0.671
Pb 0.879 0.736 0.158
Pb 0.452 0.597 0.176
Pb 0.220 0.057 0.495
Pb 0.777 0.939 0.507
Pb 0.542 0.397 0.824
Pb 0.107 0.271 0.838
O 0.186 0.104 0.078
O 0.724 0.543 0.232
O 0.145 0.227 0.258
O 0.607 0.791 0.103
O 0.635 0.291 0.052
O 0.353 0.798 0.250
O 0.693 0.043 0.284
O 0.977 0.535 0.084
O 0.516 0.446 0.416
O 0.051 0.859 0.560
O 0.481 0.551 0.587
O 0.945 0.139 0.442
O 0.951 0.600 0.404
O 0.678 0.144 0.580
O 0.043 0.399 0.599
O 0.319 0.853 0.422
O 0.840 0.774 0.743
O 0.381 0.194 0.891
O 0.805 0.891 0.919
O 0.272 0.459 0.767
O 0.313 0.949 0.724
O 0.009 0.474 0.913
O 0.393 0.728 0.935
O 0.644 0.195 0.751
Ba has 6 O at 2.51–3.01 Å; Sr has 5 or 6 O at 2.40–2.87 Å (uncounted ones from 2.89); Hg has 2 O at 1.98–2.01 Å; Pb has 3 O at 2.09–2.26 Å.
Volume 19.70 Å³/atom. Energy +5.5 meV/atom.
By those neighbours, the Ba polyhedra share corners and edges with one another and form chains; the Sr polyhedra share corners and edges with one another and form chains; no two Hg share an anion; the Pb polyhedra share edges with one another and form isolated groups. All the bonds between cations and anions together form a three-dimensional network.

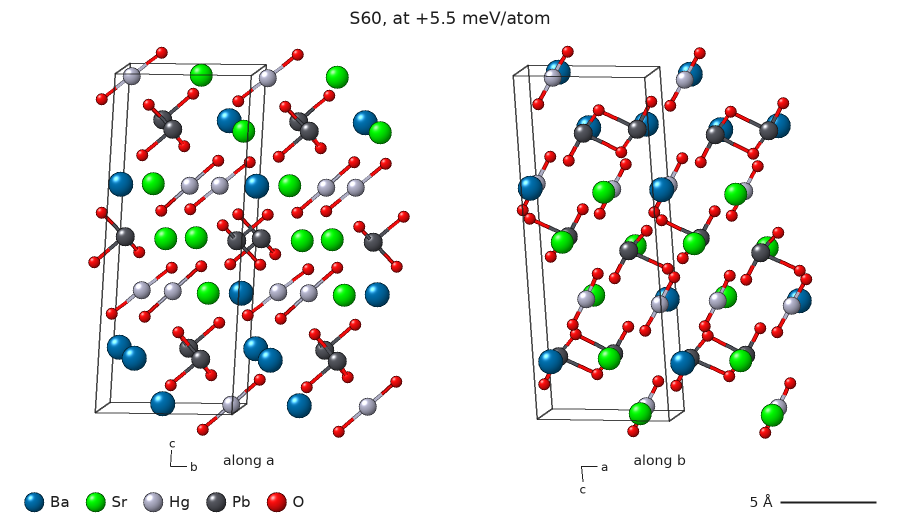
S60, at +5.5 meV/atom, seen along a (left) and along b (right), with its conventional cell outlined. The bonds of Ba and Sr are left out.

S161, with 16 atoms in the cell that was calculated:
P21; a 7.383, b 5.383, c 7.793, α 90.0, β 107.1, γ 90.0
Ba 2a 0.165 0.048 0.138
Sr 2a 0.474 0.051 0.642
Hg 2a 0.981 0.047 0.629
Pb 2a 0.334 0.552 0.860
O 2a 0.401 0.158 0.930
O 2a 0.159 0.547 0.183
O 2a 0.141 0.048 0.463
O 2a 0.486 0.550 0.659
Ba has 6 O at 2.59–2.91 Å; Sr has 6 O at 2.44–2.70 Å; Hg has 2 O at 1.99–2.03 Å; Pb has 3 O at 2.17–2.22 Å.
Volume 18.50 Å³/atom. Energy +9.6 meV/atom.
By those neighbours, the Ba polyhedra share corners and edges with one another and form chains; the Sr polyhedra share corners and edges with one another and form chains; no two Hg share an anion; the Pb polyhedra share corners with one another and form chains. All the bonds between cations and anions together form a three-dimensional network.

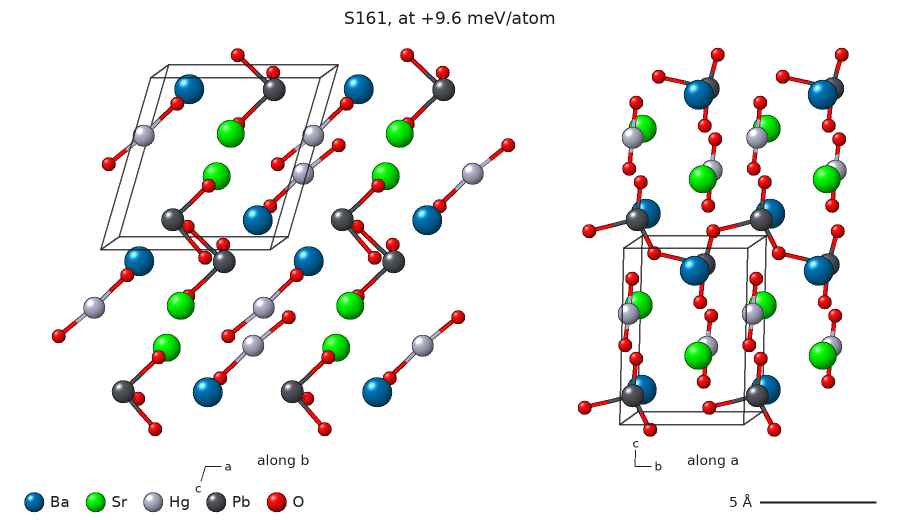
S161, at +9.6 meV/atom, seen along b (left) and along a (right), with its conventional cell outlined. The bonds of Ba and Sr are left out.

The lowest state's formation energy from the elements is -1.945 eV per atom. It lies at +40.1 meV/atom against the lowest mixture of the competing phases that were tried. At 0 K in this potential, BaSrHgPbO4 is unstable against decomposition into Ba2PbO4, Sr2PbO4 and Hg. In this potential, at 100, 200, 300 and 450 K BaSrHgPbO4 is unstable, and would split into Ba2PbO4, Hg and Sr2PbO4; at 600, 750 and 900 K it is unstable, and would split into Ba2PbO4, Sr2PbO4 and Hg gas.
